# The search for the structures of Y2Si3Se3F30

The nominal charges in Y2Si3Se3F30 are Y +3, Si +4, Se +4 and F -1. A search relaxed 36446 starts, in cells of up to 38 atoms, and found 4204 distinct states, numbered from the lowest. These energies come from a learned interatomic potential, not from DFT, and are for static structures at zero pressure. They are in meV per atom above the lowest state. A structure is given by its space group, its conventional cell in Å and degrees, and one atom of each site, with its Wyckoff position and fractional coordinates. Wave vectors and meshes refer to the primitive cell that was calculated, which isn't always the one printed. An atom's neighbours are those within 1.2 times the distance of its nearest, with each distance scaled by the two atoms' covalent radii, and any within the sum of those radii.

## The course of the search

Of the states, 139 lie within 5 meV/atom of the lowest, 441 within 10, 1121 within 25, 2762 within 50 and 3534 within 100. After the first search, 3 more lineages each began from starts of their own, and then all were merged. Before the merger the first search ended at 0.0 meV/atom, and the others at 0.0, 0.0 and 0.0. No start reached the lowest state directly: it came from changing or reordering another. Within 50 meV/atom of it, starts reached 2750 states, 1954 of them only once and 223 twice. By the Chao1 estimate about 8518 more in that range were missed.

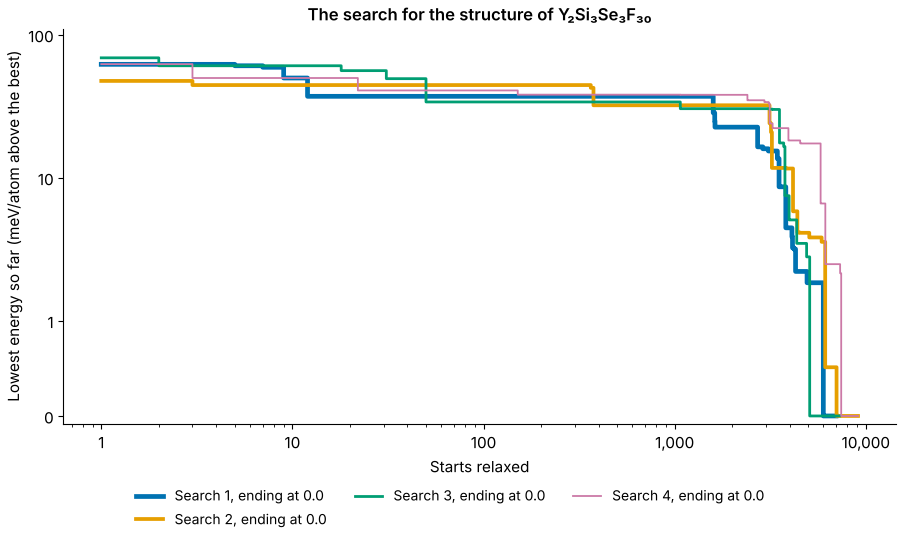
The lowest energy against the number of starts in 4 independent searches, which ended at 0.0, 0.0, 0.0 and 0.0 meV/atom above the lowest state. They were then merged, and 3,960 more starts, not shown, found nothing lower. The energy axis is linear up to 1 meV/atom and logarithmic above.

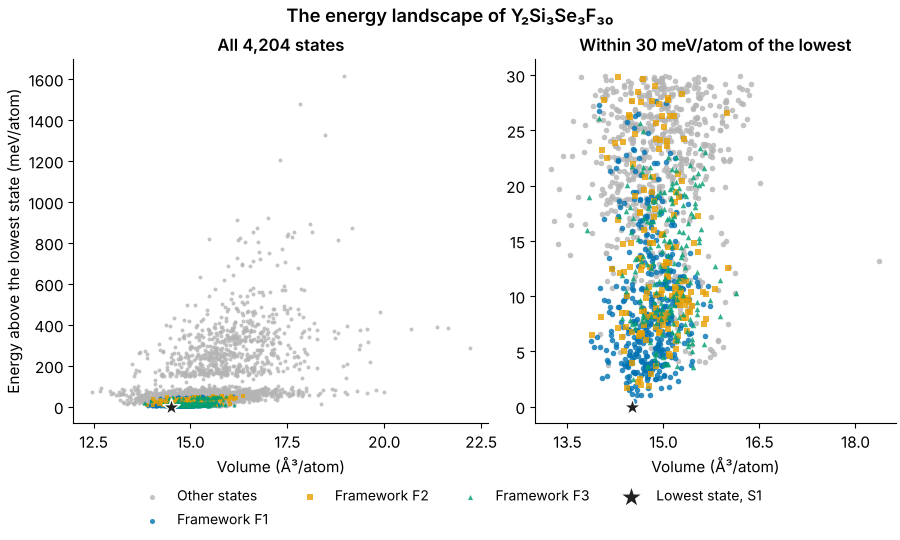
The energy and volume of the 4,204 states that the search relaxed fully, of which 1,388 lie within 30 meV/atom of the lowest. The lowest, S1, has space group P1 and 14.51 Å³/atom. Only the lower starts were followed to the end, so high states are under-counted. A framework's colour marks any state that loosely matches its geometry, in a cell of any size.

## The low-lying structures

S1, with 38 atoms in the cell that was calculated:
P1; a 6.250, b 7.609, c 11.877, α 84.1, β 85.0, γ 79.7
Y 0.452 0.191 0.971
Y 0.021 0.541 0.052
Si 0.307 0.785 0.335
Si 0.908 0.058 0.091
Si 0.563 0.671 0.925
Se 0.124 0.764 0.710
Se 0.367 0.243 0.637
Se 0.948 0.302 0.352
F 0.535 0.058 0.601
F 0.121 0.000 0.719
F 0.551 0.379 0.614
F 0.836 0.663 0.888
F 0.895 0.455 0.446
F 0.343 0.982 0.339
F 0.301 0.784 0.596
F 0.492 0.182 0.783
F 0.833 0.099 0.956
F 0.969 0.031 0.224
F 0.504 0.712 0.792
F 0.879 0.285 0.095
F 0.499 0.657 0.391
F 0.090 0.756 0.402
F 0.307 0.288 0.495
F 0.306 0.738 0.211
F 0.895 0.825 0.642
F 0.126 0.540 0.668
F 0.307 0.357 0.108
F 0.691 0.314 0.320
F 0.946 0.515 0.240
F 0.911 0.137 0.459
F 0.535 0.891 0.941
F 0.936 0.836 0.083
F 0.164 0.376 0.914
F 0.592 0.446 0.915
F 0.639 0.070 0.128
F 0.172 0.051 0.044
F 0.640 0.621 0.059
F 0.298 0.678 0.970
Y has 8 F at 2.18–2.37 Å; Si has 4 or 6 F at 1.55–1.71 Å; Se has 4 F at 1.67–1.99 Å.
Volume 14.51 Å³/atom. Energy 0.0 meV/atom.
By those neighbours, the Y polyhedra share edges with one another and form isolated groups; no two Si share an anion; no two Se share an anion. All the bonds between cations and anions together form isolated groups and sheets.

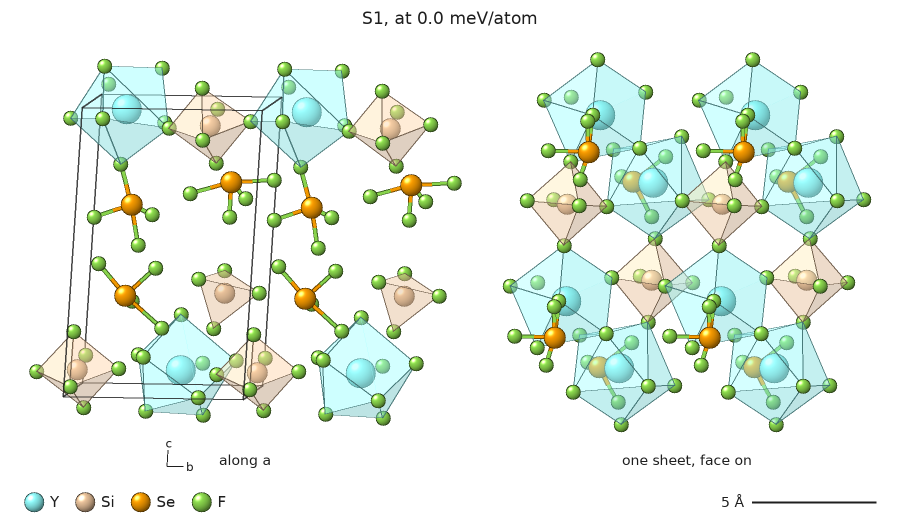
S1, at 0.0 meV/atom, seen along a (left) and as one sheet, face on (right), with its conventional cell outlined. Polyhedra are drawn round Y and Si.

S2, with 38 atoms in the cell that was calculated:
P1; a 6.169, b 7.619, c 12.039, α 90.7, β 96.6, γ 100.3
Y 0.024 0.147 0.450
Y 0.585 0.782 0.367
Si 0.468 0.259 0.327
Si 0.139 0.675 0.497
Si 0.874 0.563 0.095
Se 0.975 0.119 0.776
Se 0.442 0.973 0.075
Se 0.713 0.587 0.711
F 0.654 0.518 0.016
F 0.512 0.264 0.195
F 0.487 0.558 0.779
F 0.705 0.350 0.722
F 0.717 0.022 0.100
F 0.493 0.481 0.338
F 0.865 0.660 0.455
F 0.732 0.978 0.502
F 0.008 0.744 0.060
F 0.418 0.688 0.530
F 0.168 0.990 0.776
F 0.013 0.415 0.085
F 0.739 0.274 0.371
F 0.200 0.703 0.364
F 0.146 0.306 0.827
F 0.940 0.060 0.913
F 0.094 0.654 0.628
F 0.480 0.777 0.181
F 0.904 0.608 0.824
F 0.410 0.240 0.461
F 0.449 0.128 0.972
F 0.722 0.824 0.733
F 0.829 0.588 0.218
F 0.431 0.813 0.977
F 0.876 0.949 0.317
F 0.081 0.198 0.634
F 0.169 0.901 0.510
F 0.108 0.452 0.478
F 0.191 0.238 0.293
F 0.438 0.031 0.320
Y has 8 F at 2.16–2.37 Å; Si has 4 or 6 F at 1.55–1.71 Å; Se has 3 or 4 F at 1.67–1.97 Å (uncounted ones from 2.00).
Volume 14.54 Å³/atom. Energy +0.5 meV/atom.
By those neighbours, the Y polyhedra share edges with one another and form isolated groups; no two Si share an anion; no two Se share an anion. All the bonds between cations and anions together form isolated groups and sheets.

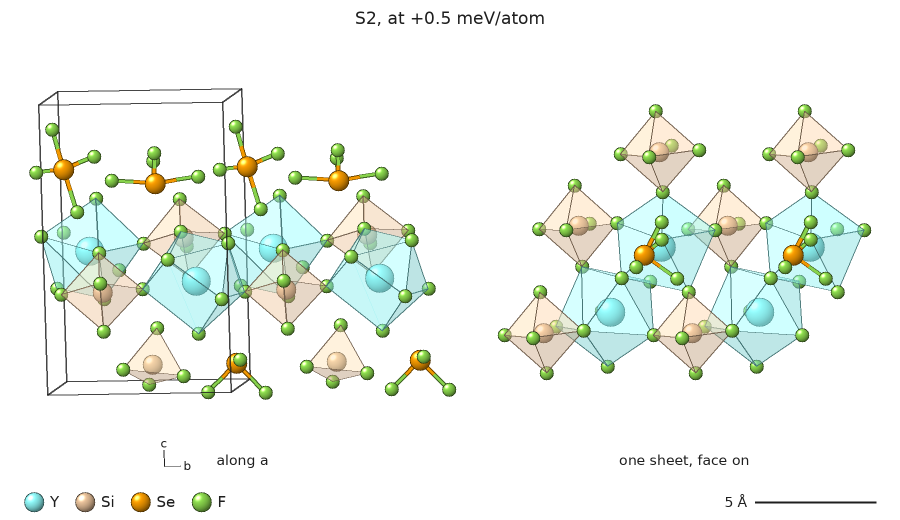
S2, at +0.5 meV/atom, seen along a (left) and as one sheet, face on (right), with its conventional cell outlined. Polyhedra are drawn round Y and Si.

S3, with 38 atoms in the cell that was calculated:
P1; a 6.147, b 7.613, c 12.371, α 93.2, β 97.9, γ 100.3
Y 0.599 0.076 0.992
Y 0.052 0.446 0.067
Si 0.163 0.976 0.117
Si 0.923 0.713 0.699
Si 0.486 0.549 0.944
Se 0.010 0.446 0.384
Se 0.749 0.909 0.328
Se 0.514 0.227 0.706
F 0.948 0.942 0.439
F 0.186 0.635 0.434
F 0.129 0.504 0.247
F 0.761 0.286 0.121
F 0.526 0.057 0.616
F 0.905 0.515 0.727
F 0.958 0.410 0.516
F 0.126 0.970 0.245
F 0.445 0.991 0.149
F 0.215 0.989 0.986
F 0.441 0.543 0.076
F 0.513 0.540 0.814
F 0.751 0.146 0.348
F 0.481 0.358 0.598
F 0.527 0.880 0.394
F 0.237 0.189 0.704
F 0.199 0.313 0.396
F 0.749 0.673 0.338
F 0.887 0.237 0.937
F 0.154 0.779 0.664
F 0.899 0.833 0.801
F 0.736 0.728 0.604
F 0.521 0.773 0.954
F 0.206 0.531 0.914
F 0.762 0.563 0.984
F 0.450 0.319 0.939
F 0.504 0.041 0.810
F 0.886 0.960 0.075
F 0.198 0.204 0.126
F 0.129 0.751 0.100
Y has 8 F at 2.17–2.36 Å; Si has 4 or 6 F at 1.55–1.72 Å; Se has 4 F at 1.67–1.98 Å.
Volume 14.80 Å³/atom. Energy +1.0 meV/atom.
By those neighbours, the Y polyhedra share edges with one another and form isolated groups; no two Si share an anion; no two Se share an anion. All the bonds between cations and anions together form isolated groups and sheets.

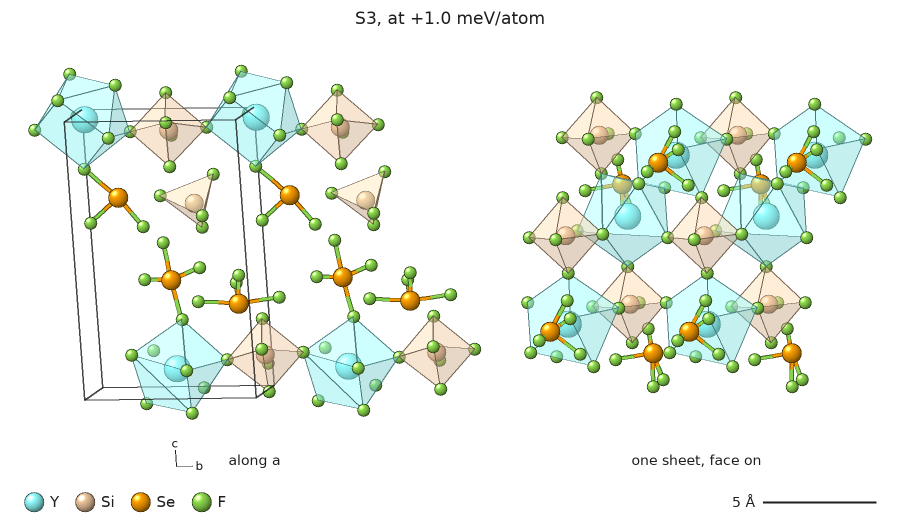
S3, at +1.0 meV/atom, seen along a (left) and as one sheet, face on (right), with its conventional cell outlined. Polyhedra are drawn round Y and Si.

S4, with 38 atoms in the cell that was calculated:
P1; a 6.240, b 7.587, c 11.936, α 85.8, β 85.8, γ 80.3
Y 0.476 0.408 0.629
Y 0.903 0.056 0.548
Si 0.016 0.534 0.502
Si 0.359 0.929 0.668
Si 0.844 0.643 0.901
Se 0.815 0.091 0.216
Se 0.399 0.182 0.930
Se 0.573 0.612 0.287
F 0.781 0.477 0.971
F 0.424 0.382 0.816
F 0.751 0.625 0.176
F 0.570 0.386 0.247
F 0.144 0.209 0.890
F 0.390 0.705 0.662
F 0.095 0.489 0.635
F 0.284 0.961 0.534
F 0.093 0.639 0.900
F 0.954 0.570 0.371
F 0.753 0.130 0.075
F 0.728 0.817 0.955
F 0.328 0.157 0.669
F 0.751 0.542 0.547
F 0.996 0.231 0.193
F 0.986 0.907 0.180
F 0.288 0.527 0.466
F 0.418 0.914 0.800
F 0.346 0.670 0.218
F 0.615 0.238 0.491
F 0.353 0.345 0.020
F 0.572 0.849 0.295
F 0.773 0.638 0.779
F 0.331 0.033 0.037
F 0.089 0.940 0.704
F 0.943 0.038 0.361
F 0.986 0.755 0.519
F 0.043 0.309 0.491
F 0.766 0.229 0.683
F 0.622 0.922 0.622
Y has 8 F at 2.18–2.38 Å; Si has 4 or 6 F at 1.55–1.71 Å; Se has 4 F at 1.67–1.99 Å.
Volume 14.59 Å³/atom. Energy +1.1 meV/atom.
By those neighbours, the Y polyhedra share edges with one another and form isolated groups; no two Si share an anion; no two Se share an anion. All the bonds between cations and anions together form isolated groups and sheets.

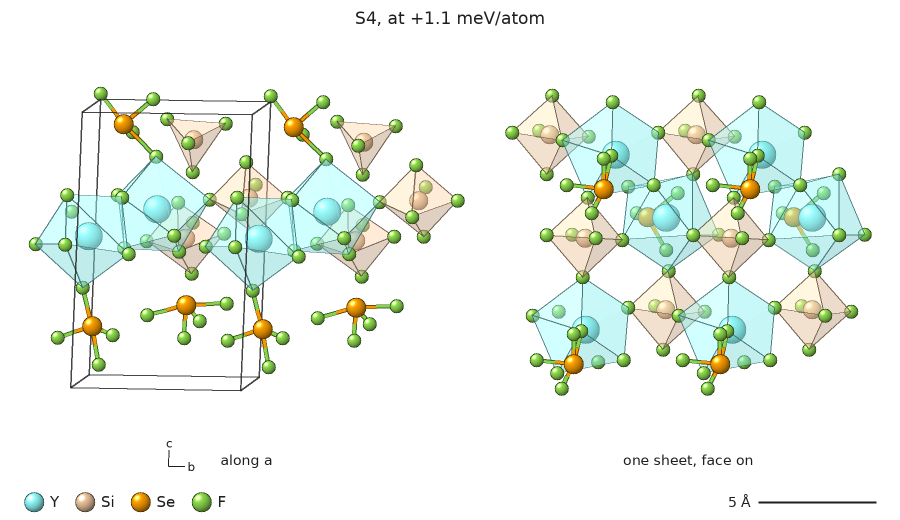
S4, at +1.1 meV/atom, seen along a (left) and as one sheet, face on (right), with its conventional cell outlined. Polyhedra are drawn round Y and Si.

S5, with 38 atoms in the cell that was calculated:
P1; a 6.239, b 7.586, c 12.066, α 82.2, β 85.5, γ 80.3
Y 0.471 0.427 0.627
Y 0.897 0.082 0.547
Si 0.010 0.565 0.501
Si 0.355 0.943 0.667
Si 0.847 0.658 0.899
Se 0.816 0.109 0.214
Se 0.400 0.175 0.927
Se 0.574 0.627 0.281
F 0.754 0.505 0.976
F 0.421 0.387 0.813
F 0.753 0.657 0.172
F 0.580 0.404 0.240
F 0.142 0.207 0.890
F 0.386 0.720 0.661
F 0.091 0.507 0.633
F 0.278 0.990 0.534
F 0.098 0.630 0.905
F 0.948 0.613 0.370
F 0.762 0.128 0.072
F 0.753 0.843 0.940
F 0.324 0.171 0.670
F 0.746 0.568 0.546
F 0.995 0.252 0.179
F 0.994 0.924 0.196
F 0.282 0.561 0.465
F 0.414 0.914 0.799
F 0.347 0.685 0.211
F 0.608 0.271 0.490
F 0.360 0.329 0.016
F 0.562 0.864 0.290
F 0.786 0.653 0.777
F 0.338 0.015 0.034
F 0.085 0.950 0.703
F 0.932 0.082 0.361
F 0.981 0.784 0.517
F 0.038 0.341 0.490
F 0.761 0.242 0.681
F 0.617 0.942 0.621
Y has 8 F at 2.18–2.38 Å; Si has 4 or 6 F at 1.55–1.71 Å; Se has 4 F at 1.67–1.98 Å.
Volume 14.65 Å³/atom. Energy +1.1 meV/atom.
By those neighbours, the Y polyhedra share edges with one another and form isolated groups; no two Si share an anion; no two Se share an anion. All the bonds between cations and anions together form isolated groups and sheets.

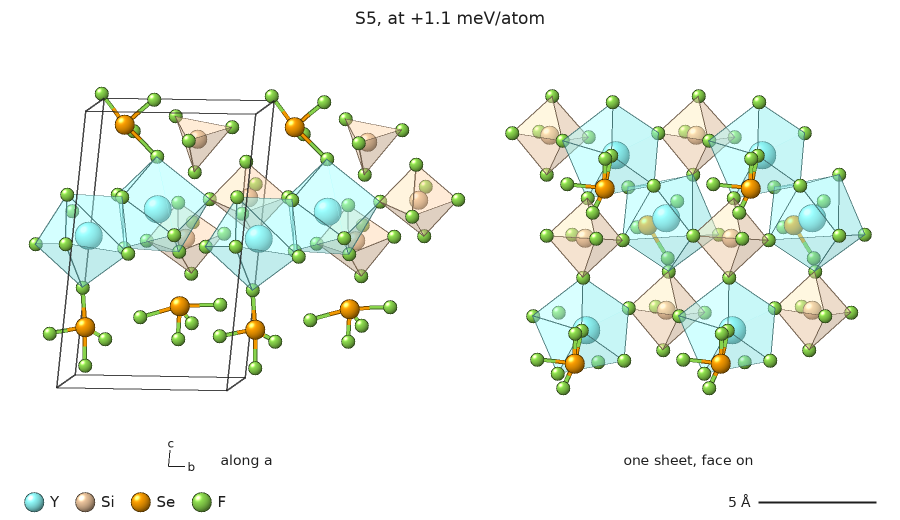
S5, at +1.1 meV/atom, seen along a (left) and as one sheet, face on (right), with its conventional cell outlined. Polyhedra are drawn round Y and Si.

S6, with 38 atoms in the cell that was calculated:
P1; a 6.285, b 7.615, c 11.741, α 91.0, β 94.0, γ 100.2
Y 0.455 0.809 0.029
Y 0.028 0.443 0.945
Si 0.313 0.253 0.663
Si 0.912 0.918 0.913
Si 0.569 0.337 0.073
Se 0.129 0.273 0.287
Se 0.366 0.800 0.362
Se 0.932 0.642 0.646
F 0.539 0.984 0.410
F 0.138 0.038 0.280
F 0.542 0.659 0.377
F 0.841 0.353 0.110
F 0.868 0.474 0.549
F 0.540 0.210 0.647
F 0.309 0.282 0.401
F 0.498 0.853 0.218
F 0.835 0.904 0.048
F 0.977 0.918 0.780
F 0.511 0.322 0.206
F 0.885 0.691 0.910
F 0.297 0.441 0.618
F 0.138 0.113 0.596
F 0.303 0.763 0.503
F 0.275 0.252 0.793
F 0.903 0.217 0.356
F 0.116 0.502 0.328
F 0.309 0.621 0.890
F 0.684 0.629 0.690
F 0.946 0.446 0.756
F 0.870 0.787 0.544
F 0.541 0.114 0.057
F 0.937 0.141 0.919
F 0.173 0.630 0.087
F 0.597 0.564 0.083
F 0.645 0.897 0.873
F 0.174 0.936 0.963
F 0.645 0.362 0.938
F 0.305 0.322 0.027
Y has 8 F at 2.18–2.38 Å; Si has 4 or 6 F at 1.55–1.71 Å; Se has 3 or 4 F at 1.67–1.95 Å (uncounted ones from 2.01).
Volume 14.51 Å³/atom. Energy +1.2 meV/atom.
By those neighbours, the Y polyhedra share edges with one another and form isolated groups; no two Si share an anion; no two Se share an anion. All the bonds between cations and anions together form isolated groups and sheets.

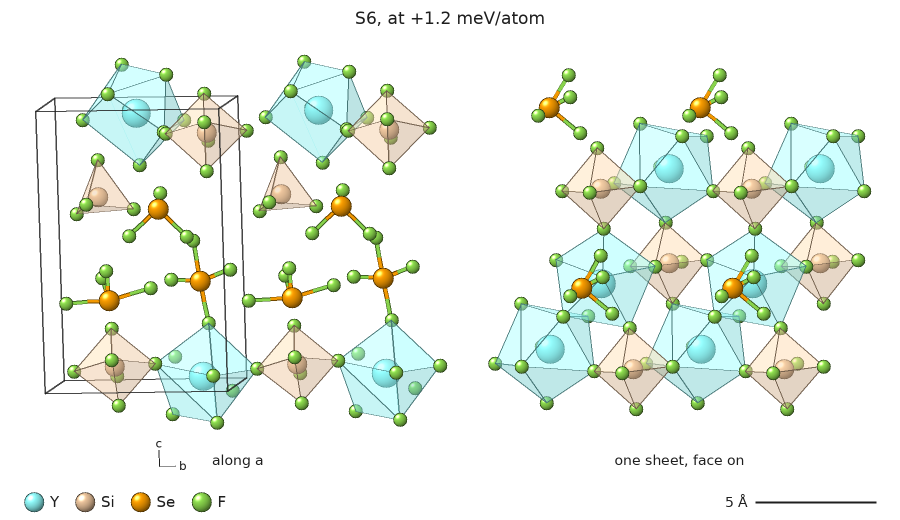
S6, at +1.2 meV/atom, seen along a (left) and as one sheet, face on (right), with its conventional cell outlined. Polyhedra are drawn round Y and Si.

S7, with 38 atoms in the cell that was calculated:
P1; a 6.192, b 7.612, c 12.319, α 95.4, β 101.6, γ 100.3
Y 0.578 0.222 0.038
Y 0.962 0.561 0.954
Si 0.214 0.608 0.361
Si 0.047 0.076 0.912
Si 0.491 0.703 0.077
Se 0.783 0.052 0.330
Se 0.481 0.930 0.708
Se 0.684 0.433 0.629
F 0.930 0.938 0.424
F 0.253 0.574 0.486
F 0.662 0.203 0.221
F 0.238 0.694 0.112
F 0.876 0.303 0.631
F 0.458 0.154 0.670
F 0.959 0.592 0.314
F 0.342 0.803 0.359
F 0.198 0.138 0.045
F 0.911 0.022 0.781
F 0.625 0.763 0.209
F 0.069 0.299 0.899
F 0.209 0.865 0.645
F 0.585 0.906 0.592
F 0.930 0.249 0.404
F 0.488 0.697 0.715
F 0.309 0.468 0.296
F 0.967 0.037 0.249
F 0.636 0.377 0.901
F 0.818 0.601 0.573
F 0.892 0.554 0.769
F 0.556 0.328 0.494
F 0.506 0.921 0.058
F 0.030 0.858 0.928
F 0.905 0.400 0.087
F 0.475 0.482 0.092
F 0.301 0.082 0.877
F 0.804 0.073 0.955
F 0.340 0.639 0.944
F 0.732 0.707 0.034
Y has 8 F at 2.16–2.36 Å; Si has 4 or 6 F at 1.55–1.71 Å; Se has 4 F at 1.67–1.97 Å.
Volume 14.59 Å³/atom. Energy +1.5 meV/atom.
By those neighbours, the Y polyhedra share edges with one another and form isolated groups; no two Si share an anion; no two Se share an anion. All the bonds between cations and anions together form isolated groups and sheets.

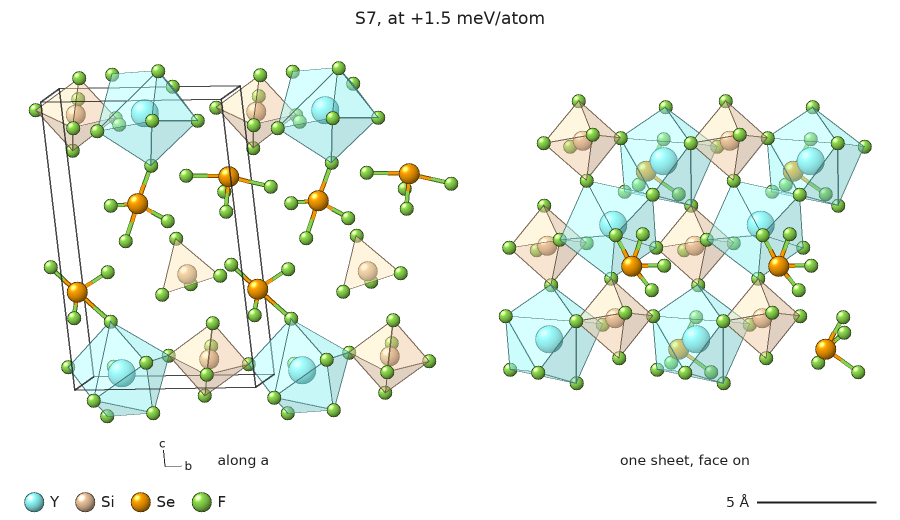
S7, at +1.5 meV/atom, seen along a (left) and as one sheet, face on (right), with its conventional cell outlined. Polyhedra are drawn round Y and Si.

S8, with 38 atoms in the cell that was calculated:
P1; a 6.116, b 7.600, c 12.354, α 98.6, β 97.8, γ 100.7
Y 0.621 0.412 0.118
Y 0.218 0.072 0.198
Si 0.123 0.652 0.819
Si 0.701 0.918 0.070
Si 0.142 0.565 0.248
Se 0.019 0.126 0.500
Se 0.687 0.582 0.469
Se 0.550 0.137 0.827
F 0.964 0.924 0.041
F 0.832 0.183 0.846
F 0.195 0.099 0.378
F 0.545 0.961 0.721
F 0.958 0.632 0.533
F 0.597 0.368 0.934
F 0.391 0.563 0.205
F 0.878 0.562 0.281
F 0.571 0.628 0.582
F 0.734 0.828 0.466
F 0.928 0.157 0.626
F 0.736 0.146 0.066
F 0.831 0.978 0.205
F 0.504 0.269 0.733
F 0.199 0.328 0.539
F 0.287 0.584 0.745
F 0.670 0.697 0.078
F 0.877 0.553 0.767
F 0.004 0.504 0.115
F 0.297 0.226 0.066
F 0.260 0.614 0.378
F 0.142 0.860 0.823
F 0.189 0.000 0.552
F 0.103 0.338 0.251
F 0.170 0.785 0.237
F 0.181 0.610 0.937
F 0.684 0.359 0.498
F 0.590 0.872 0.938
F 0.545 0.258 0.253
F 0.451 0.920 0.111
Y has 8 F at 2.16–2.37 Å; Si has 4 or 6 F at 1.55–1.72 Å; Se has 4 F at 1.67–1.98 Å.
Volume 14.47 Å³/atom. Energy +1.5 meV/atom.
By those neighbours, the Y polyhedra share edges with one another and form isolated groups; no two Si share an anion; no two Se share an anion. All the bonds between cations and anions together form isolated groups and sheets.

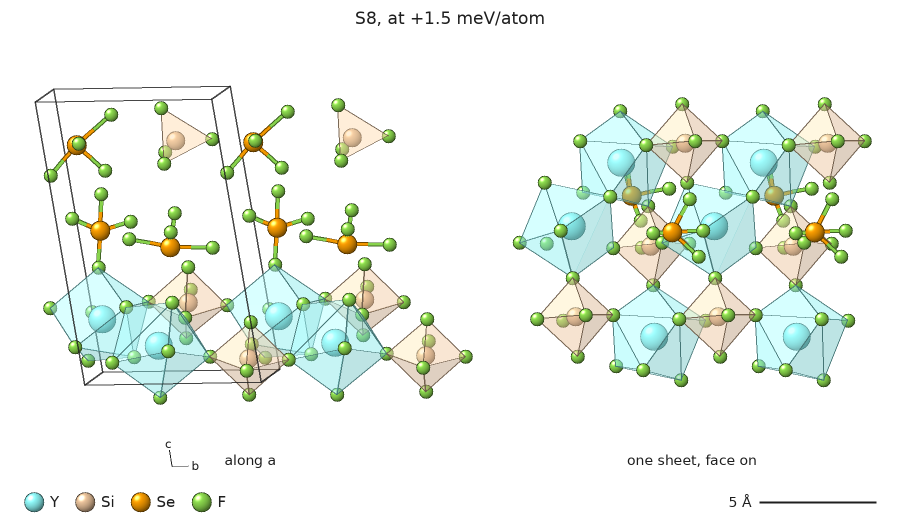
S8, at +1.5 meV/atom, seen along a (left) and as one sheet, face on (right), with its conventional cell outlined. Polyhedra are drawn round Y and Si.

S9, with 38 atoms in the cell that was calculated:
P1; a 6.227, b 7.612, c 12.235, α 92.0, β 99.7, γ 100.4
Y 0.485 0.724 0.152
Y 0.088 0.375 0.229
Si 0.711 0.734 0.559
Si 0.569 0.244 0.105
Si 0.002 0.853 0.271
Se 0.273 0.182 0.518
Se 0.020 0.135 0.891
Se 0.242 0.655 0.829
F 0.324 0.236 0.149
F 0.705 0.686 0.681
F 0.141 0.336 0.412
F 0.436 0.745 0.970
F 0.474 0.745 0.500
F 0.424 0.520 0.823
F 0.749 0.840 0.308
F 0.244 0.862 0.226
F 0.410 0.546 0.282
F 0.803 0.591 0.498
F 0.457 0.187 0.433
F 0.554 0.025 0.125
F 0.386 0.836 0.782
F 0.124 0.587 0.692
F 0.435 0.071 0.609
F 0.758 0.081 0.823
F 0.590 0.468 0.092
F 0.003 0.364 0.861
F 0.163 0.547 0.096
F 0.860 0.801 0.140
F 0.126 0.902 0.401
F 0.143 0.133 0.779
F 0.398 0.376 0.591
F 0.015 0.072 0.250
F 0.986 0.630 0.286
F 0.020 0.899 0.889
F 0.865 0.922 0.564
F 0.444 0.201 0.976
F 0.710 0.294 0.237
F 0.825 0.255 0.070
Y has 8 F at 2.17–2.36 Å; Si has 4 or 6 F at 1.55–1.71 Å; Se has 4 F at 1.67–1.96 Å.
Volume 14.76 Å³/atom. Energy +1.6 meV/atom.
By those neighbours, the Y polyhedra share edges with one another and form isolated groups; no two Si share an anion; no two Se share an anion. All the bonds between cations and anions together form isolated groups and sheets.

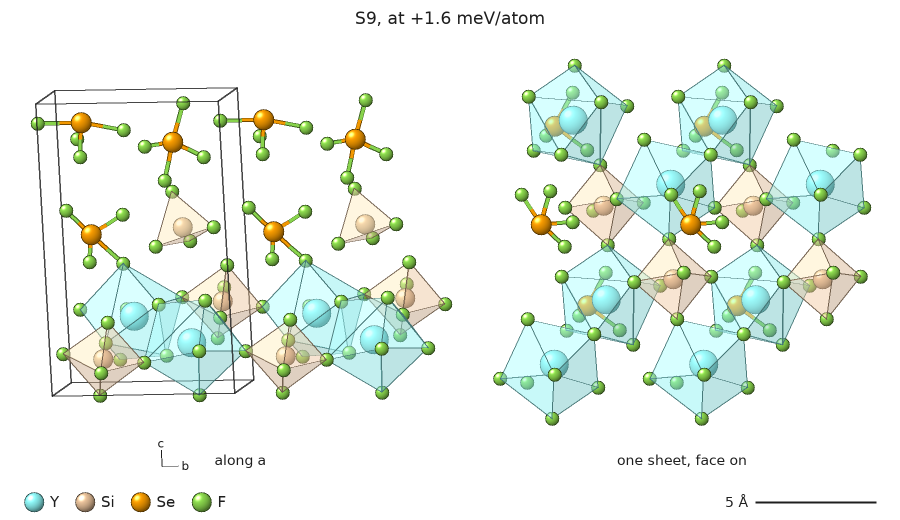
S9, at +1.6 meV/atom, seen along a (left) and as one sheet, face on (right), with its conventional cell outlined. Polyhedra are drawn round Y and Si.

S10, with 38 atoms in the cell that was calculated:
P1; a 6.200, b 7.614, c 12.149, α 76.1, β 86.4, γ 79.9
Y 0.469 0.036 0.443
Y 0.070 0.451 0.342
Si 0.589 0.503 0.477
Si 0.952 0.986 0.309
Si 0.112 0.754 0.698
Se 0.983 0.804 0.050
Se 0.535 0.444 0.129
Se 0.548 0.146 0.735
F 0.300 0.596 0.198
F 0.685 0.016 0.277
F 0.711 0.328 0.044
F 0.677 0.524 0.341
F 0.213 0.808 0.577
F 0.327 0.536 0.436
F 0.721 0.892 0.068
F 0.857 0.472 0.507
F 0.277 0.204 0.722
F 0.940 0.690 0.952
F 0.028 0.004 0.175
F 0.971 0.604 0.704
F 0.515 0.983 0.632
F 0.970 0.757 0.328
F 0.295 0.686 0.787
F 0.542 0.952 0.836
F 0.327 0.368 0.082
F 0.172 0.207 0.482
F 0.511 0.635 0.022
F 0.540 0.265 0.839
F 0.213 0.952 0.350
F 0.607 0.274 0.487
F 0.571 0.731 0.463
F 0.935 0.218 0.292
F 0.373 0.271 0.300
F 0.859 0.972 0.445
F 0.904 0.583 0.158
F 0.009 0.993 0.941
F 0.514 0.471 0.612
F 0.966 0.930 0.722
Y has 8 or 9 F at 2.16–2.43 Å; Si has 4 or 6 F at 1.55–1.71 Å; Se has 3 or 4 F at 1.67–1.98 Å (uncounted ones from 2.01).
Volume 14.42 Å³/atom. Energy +1.7 meV/atom.
By those neighbours, the Y polyhedra share edges with one another and form isolated groups; no two Si share an anion; no two Se share an anion. All the bonds between cations and anions together form isolated groups and sheets.

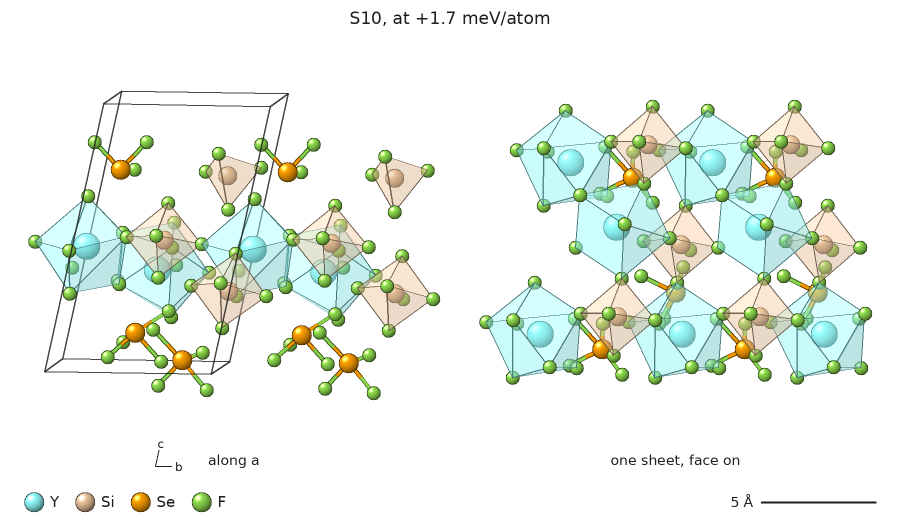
S10, at +1.7 meV/atom, seen along a (left) and as one sheet, face on (right), with its conventional cell outlined. Polyhedra are drawn round Y and Si.

S11, with 38 atoms in the cell that was calculated:
P1; a 6.199, b 7.610, c 12.105, α 96.1, β 98.9, γ 100.7
Y 0.024 0.875 0.456
Y 0.412 0.219 0.369
Si 0.507 0.732 0.333
Si 0.937 0.360 0.501
Si 0.966 0.365 0.099
Se 0.815 0.898 0.754
Se 0.392 0.943 0.076
Se 0.485 0.361 0.722
F 0.132 0.383 0.016
F 0.386 0.691 0.200
F 0.754 0.403 0.786
F 0.538 0.606 0.714
F 0.126 0.895 0.093
F 0.489 0.512 0.343
F 0.183 0.363 0.457
F 0.344 0.063 0.510
F 0.805 0.176 0.067
F 0.678 0.352 0.535
F 0.706 0.911 0.877
F 0.827 0.514 0.092
F 0.262 0.727 0.377
F 0.796 0.305 0.366
F 0.980 0.770 0.812
F 0.986 0.099 0.803
F 0.059 0.404 0.633
F 0.402 0.169 0.182
F 0.379 0.409 0.838
F 0.643 0.787 0.469
F 0.344 0.759 0.975
F 0.476 0.138 0.757
F 0.089 0.374 0.222
F 0.349 0.075 0.976
F 0.096 0.033 0.320
F 0.009 0.890 0.640
F 0.906 0.134 0.507
F 0.961 0.580 0.489
F 0.763 0.745 0.299
F 0.534 0.958 0.327
Y has 8 F at 2.16–2.38 Å; Si has 4 or 6 F at 1.55–1.72 Å; Se has 3 or 4 F at 1.67–1.98 Å (uncounted ones from 2.02).
Volume 14.45 Å³/atom. Energy +1.7 meV/atom.
By those neighbours, the Y polyhedra share edges with one another and form isolated groups; no two Si share an anion; no two Se share an anion. All the bonds between cations and anions together form isolated groups and sheets.

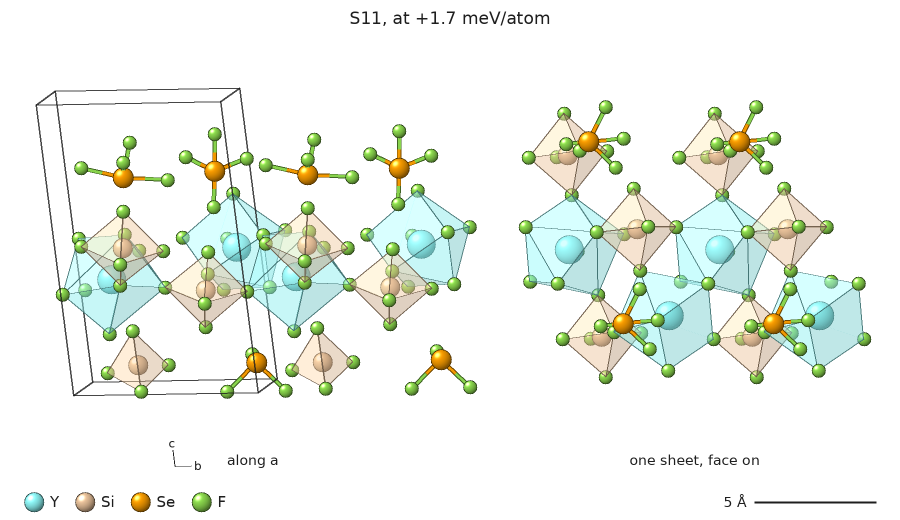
S11, at +1.7 meV/atom, seen along a (left) and as one sheet, face on (right), with its conventional cell outlined. Polyhedra are drawn round Y and Si.

S12, with 38 atoms in the cell that was calculated:
P1; a 6.151, b 7.583, c 12.588, α 75.1, β 78.0, γ 80.2
Y 0.474 0.146 0.993
Y 0.077 0.545 0.913
Si 0.991 0.089 0.862
Si 0.994 0.615 0.301
Si 0.562 0.609 0.040
Se 0.986 0.987 0.575
Se 0.538 0.585 0.673
Se 0.493 0.192 0.293
F 0.414 0.395 0.860
F 0.130 0.152 0.464
F 0.481 0.746 0.559
F 0.153 0.300 0.041
F 0.759 0.187 0.227
F 0.045 0.435 0.258
F 0.911 0.917 0.472
F 0.976 0.324 0.847
F 0.859 0.077 0.996
F 0.004 0.859 0.885
F 0.695 0.636 0.904
F 0.452 0.567 0.172
F 0.215 0.666 0.734
F 0.520 0.975 0.368
F 0.793 0.513 0.602
F 0.569 0.267 0.396
F 0.780 0.159 0.585
F 0.789 0.841 0.670
F 0.427 0.422 0.643
F 0.020 0.787 0.204
F 0.156 0.606 0.383
F 0.749 0.628 0.364
F 0.537 0.837 0.029
F 0.822 0.584 0.070
F 0.313 0.638 0.997
F 0.590 0.380 0.043
F 0.454 0.070 0.177
F 0.103 0.107 0.731
F 0.242 0.061 0.902
F 0.729 0.118 0.833
Y has 8 F at 2.17–2.35 Å; Si has 4 or 6 F at 1.55–1.73 Å; Se has 3 or 4 F at 1.67–1.99 Å (uncounted ones from 2.02).
Volume 14.49 Å³/atom. Energy +1.7 meV/atom.
By those neighbours, the Y polyhedra share edges with one another and form isolated groups; no two Si share an anion; no two Se share an anion. All the bonds between cations and anions together form isolated groups and sheets.

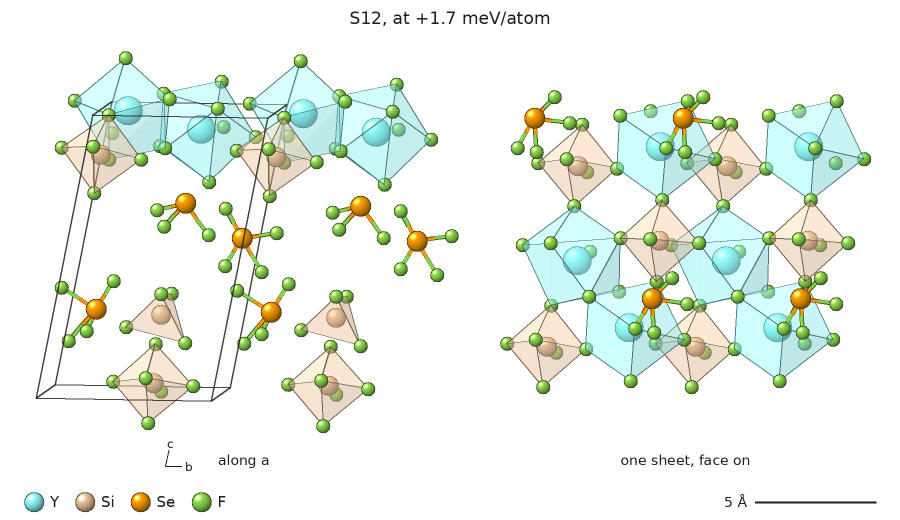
S12, at +1.7 meV/atom, seen along a (left) and as one sheet, face on (right), with its conventional cell outlined. Polyhedra are drawn round Y and Si.

S13, with 38 atoms in the cell that was calculated:
P1; a 6.240, b 7.634, c 12.487, α 99.2, β 97.5, γ 100.8
Y 0.034 0.146 0.432
Y 0.588 0.758 0.351
Si 0.469 0.225 0.316
Si 0.153 0.686 0.477
Si 0.833 0.464 0.092
Se 0.983 0.234 0.747
Se 0.400 0.873 0.064
Se 0.743 0.686 0.686
F 0.610 0.396 0.013
F 0.373 0.686 0.969
F 0.518 0.642 0.745
F 0.747 0.447 0.676
F 0.505 0.199 0.187
F 0.492 0.450 0.326
F 0.878 0.659 0.435
F 0.117 0.234 0.613
F 0.976 0.619 0.047
F 0.433 0.711 0.511
F 0.160 0.434 0.790
F 0.958 0.310 0.103
F 0.742 0.256 0.361
F 0.202 0.675 0.346
F 0.166 0.110 0.782
F 0.379 0.996 0.961
F 0.120 0.705 0.606
F 0.754 0.985 0.486
F 0.930 0.721 0.800
F 0.420 0.241 0.447
F 0.676 0.930 0.079
F 0.734 0.923 0.725
F 0.796 0.550 0.208
F 0.458 0.710 0.168
F 0.866 0.919 0.300
F 0.914 0.252 0.878
F 0.184 0.914 0.485
F 0.121 0.459 0.462
F 0.192 0.192 0.280
F 0.441 0.997 0.310
Y has 8 F at 2.16–2.38 Å; Si has 4 or 6 F at 1.54–1.71 Å; Se has 4 F at 1.67–1.98 Å.
Volume 14.97 Å³/atom. Energy +1.7 meV/atom.
By those neighbours, the Y polyhedra share edges with one another and form isolated groups; no two Si share an anion; no two Se share an anion. All the bonds between cations and anions together form isolated groups and sheets.

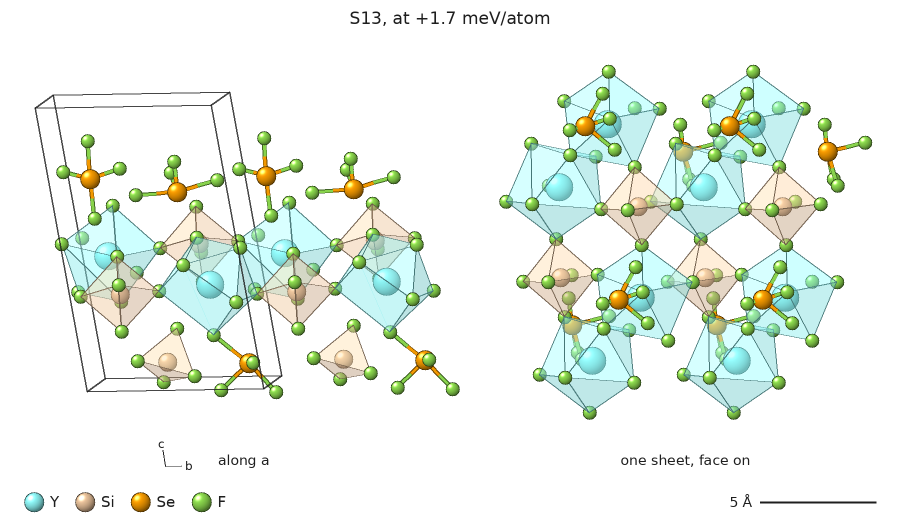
S13, at +1.7 meV/atom, seen along a (left) and as one sheet, face on (right), with its conventional cell outlined. Polyhedra are drawn round Y and Si.

S14, with 38 atoms in the cell that was calculated:
P1; a 6.243, b 7.631, c 12.589, α 98.9, β 98.4, γ 100.5
Y 0.033 0.135 0.432
Y 0.586 0.747 0.350
Si 0.464 0.215 0.317
Si 0.154 0.675 0.476
Si 0.830 0.464 0.095
Se 0.002 0.261 0.749
Se 0.389 0.868 0.067
Se 0.760 0.713 0.689
F 0.608 0.394 0.014
F 0.355 0.682 0.972
F 0.541 0.677 0.751
F 0.753 0.474 0.680
F 0.497 0.190 0.189
F 0.487 0.440 0.328
F 0.878 0.648 0.434
F 0.118 0.226 0.611
F 0.966 0.628 0.056
F 0.435 0.701 0.510
F 0.186 0.458 0.776
F 0.964 0.314 0.102
F 0.738 0.245 0.362
F 0.200 0.665 0.346
F 0.185 0.140 0.791
F 0.361 0.993 0.966
F 0.125 0.694 0.604
F 0.755 0.972 0.485
F 0.955 0.745 0.801
F 0.418 0.228 0.447
F 0.664 0.923 0.079
F 0.760 0.952 0.728
F 0.788 0.536 0.211
F 0.453 0.702 0.169
F 0.862 0.909 0.300
F 0.947 0.304 0.880
F 0.184 0.903 0.484
F 0.123 0.448 0.461
F 0.186 0.182 0.281
F 0.437 0.986 0.310
Y has 8 F at 2.16–2.38 Å; Si has 4 or 6 F at 1.54–1.71 Å; Se has 4 F at 1.67–1.99 Å.
Volume 15.08 Å³/atom. Energy +1.7 meV/atom.
By those neighbours, the Y polyhedra share edges with one another and form isolated groups; no two Si share an anion; no two Se share an anion. All the bonds between cations and anions together form isolated groups and sheets.

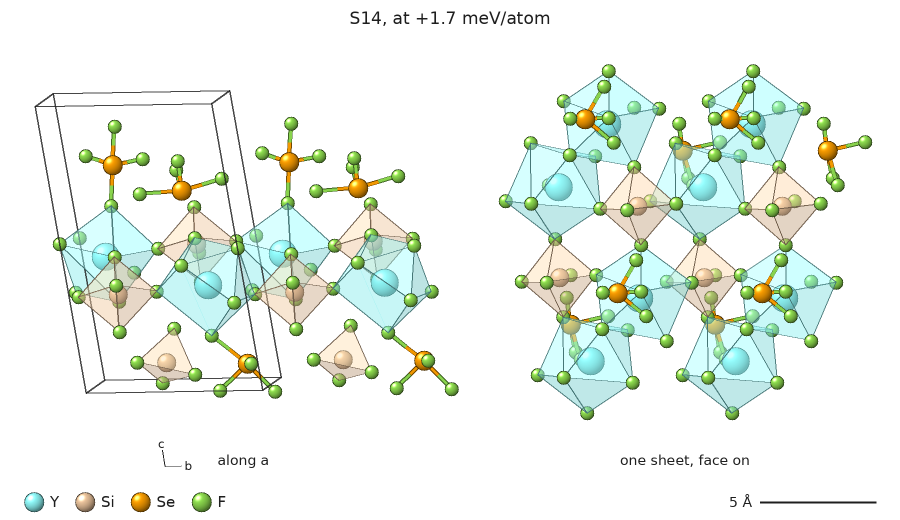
S14, at +1.7 meV/atom, seen along a (left) and as one sheet, face on (right), with its conventional cell outlined. Polyhedra are drawn round Y and Si.

S15, with 38 atoms in the cell that was calculated:
P1; a 6.129, b 7.586, c 12.597, α 74.5, β 81.5, γ 80.5
Y 0.488 0.036 0.435
Y 0.082 0.438 0.356
Si 0.583 0.497 0.483
Si 0.988 0.984 0.305
Si 0.016 0.560 0.734
Se 0.932 0.885 0.025
Se 0.507 0.479 0.110
Se 0.468 0.101 0.726
F 0.751 0.718 0.114
F 0.721 0.013 0.275
F 0.379 0.319 0.085
F 0.699 0.523 0.348
F 0.070 0.706 0.625
F 0.328 0.528 0.440
F 0.713 0.043 0.041
F 0.847 0.471 0.513
F 0.059 0.362 0.715
F 0.852 0.823 0.919
F 0.083 0.006 0.175
F 0.767 0.601 0.778
F 0.483 0.950 0.618
F 0.002 0.753 0.328
F 0.165 0.569 0.822
F 0.443 0.898 0.817
F 0.426 0.645 0.000
F 0.173 0.189 0.484
F 0.743 0.409 0.032
F 0.493 0.196 0.832
F 0.244 0.953 0.346
F 0.607 0.267 0.491
F 0.559 0.726 0.469
F 0.972 0.218 0.289
F 0.411 0.289 0.304
F 0.872 0.969 0.438
F 0.198 0.563 0.179
F 0.053 0.062 0.923
F 0.485 0.457 0.614
F 0.745 0.070 0.700
Y has 8 F at 2.18–2.34 Å; Si has 4 or 6 F at 1.55–1.73 Å; Se has 3 or 4 F at 1.67–1.98 Å (uncounted ones from 2.04).
Volume 14.56 Å³/atom. Energy +1.8 meV/atom.

S16, with 38 atoms in the cell that was calculated:
P1; a 6.291, b 7.652, c 11.868, α 86.0, β 89.6, γ 80.0
Y 0.381 0.873 0.086
Y 0.776 0.493 0.186
Si 0.254 0.399 0.065
Si 0.900 0.968 0.213
Si 0.447 0.284 0.451
Se 0.896 0.680 0.471
Se 0.969 0.779 0.865
Se 0.394 0.153 0.811
F 0.640 0.989 0.172
F 0.223 0.886 0.909
F 0.833 0.966 0.348
F 0.478 0.988 0.726
F 0.914 0.828 0.571
F 0.325 0.401 0.931
F 0.275 0.283 0.693
F 0.511 0.375 0.107
F 0.904 0.517 0.573
F 0.628 0.738 0.470
F 0.535 0.301 0.329
F 0.272 0.177 0.072
F 0.919 0.741 0.221
F 0.636 0.229 0.536
F 0.319 0.471 0.476
F 0.921 0.965 0.780
F 0.232 0.624 0.058
F 0.152 0.667 0.782
F 0.990 0.427 0.027
F 0.163 0.409 0.198
F 0.839 0.491 0.372
F 0.772 0.695 0.799
F 0.294 0.145 0.458
F 0.878 0.191 0.204
F 0.492 0.675 0.229
F 0.667 0.688 0.041
F 0.610 0.251 0.791
F 0.569 0.009 0.929
F 0.165 0.942 0.245
F 0.980 0.957 0.078
Y has 8 or 9 F at 2.15–2.49 Å; Si has 4 or 6 F at 1.55–1.72 Å; Se has 3 or 4 F at 1.67–2.00 Å (uncounted ones from 2.00).
Volume 14.77 Å³/atom. Energy +1.8 meV/atom.

S17, with 38 atoms in the cell that was calculated:
P1; a 6.197, b 7.617, c 12.001, α 93.1, β 91.3, γ 100.1
Y 0.583 0.879 0.922
Y 0.172 0.492 0.822
Si 0.703 0.404 0.954
Si 0.050 0.969 0.789
Si 0.502 0.286 0.562
Se 0.054 0.683 0.537
Se 0.136 0.812 0.129
Se 0.689 0.145 0.211
F 0.316 0.990 0.828
F 0.767 0.960 0.104
F 0.109 0.973 0.656
F 0.731 0.001 0.307
F 0.042 0.833 0.437
F 0.640 0.384 0.085
F 0.951 0.242 0.202
F 0.439 0.382 0.913
F 0.051 0.521 0.437
F 0.326 0.742 0.546
F 0.421 0.303 0.684
F 0.684 0.180 0.935
F 0.030 0.742 0.780
F 0.305 0.226 0.479
F 0.625 0.474 0.534
F 0.168 0.973 0.234
F 0.722 0.631 0.971
F 0.968 0.671 0.211
F 0.974 0.425 0.986
F 0.784 0.429 0.821
F 0.105 0.490 0.637
F 0.349 0.725 0.177
F 0.661 0.151 0.556
F 0.071 0.193 0.801
F 0.466 0.674 0.784
F 0.284 0.686 0.963
F 0.660 0.300 0.319
F 0.366 0.983 0.061
F 0.779 0.947 0.759
F 0.976 0.952 0.923
Y has 8 or 9 F at 2.16–2.44 Å; Si has 4 or 6 F at 1.55–1.71 Å; Se has 3 or 4 F at 1.67–1.99 Å (uncounted ones from 2.01).
Volume 14.65 Å³/atom. Energy +2.0 meV/atom.

S18, with 38 atoms in the cell that was calculated:
P1; a 6.155, b 7.619, c 12.376, α 73.7, β 89.4, γ 79.8
Y 0.518 0.550 0.419
Y 0.922 0.216 0.324
Si 0.409 0.050 0.464
Si 0.032 0.712 0.289
Si 0.950 0.736 0.721
Se 0.994 0.111 0.031
Se 0.445 0.399 0.112
Se 0.527 0.216 0.709
F 0.082 0.238 0.141
F 0.299 0.709 0.255
F 0.654 0.511 0.065
F 0.317 0.144 0.327
F 0.902 0.695 0.608
F 0.671 0.054 0.424
F 0.256 0.002 0.049
F 0.139 0.052 0.490
F 0.922 0.950 0.703
F 0.039 0.304 0.934
F 0.946 0.808 0.156
F 0.191 0.644 0.763
F 0.507 0.469 0.605
F 0.019 0.924 0.309
F 0.787 0.656 0.810
F 0.593 0.323 0.802
F 0.464 0.293 0.009
F 0.821 0.347 0.462
F 0.266 0.585 0.026
F 0.510 0.024 0.819
F 0.773 0.712 0.332
F 0.387 0.272 0.473
F 0.436 0.832 0.450
F 0.048 0.496 0.271
F 0.614 0.433 0.280
F 0.134 0.611 0.422
F 0.683 0.188 0.184
F 0.959 0.013 0.923
F 0.483 0.970 0.598
F 0.252 0.278 0.707
Y has 8 or 9 F at 2.17–2.43 Å; Si has 4 or 6 F at 1.55–1.72 Å; Se has 3 or 4 F at 1.67–1.98 Å (uncounted ones from 2.01).
Volume 14.41 Å³/atom. Energy +2.1 meV/atom.

S95, with 38 atoms in the cell that was calculated:
P1; a 7.500, b 7.551, c 11.299, α 105.5, β 97.3, γ 100.9
Y 0.516 0.438 0.395
Y 0.150 0.064 0.411
Si 0.048 0.549 0.439
Si 0.617 0.948 0.369
Si 0.102 0.721 0.064
Se 0.966 0.939 0.694
Se 0.726 0.172 0.130
Se 0.415 0.571 0.710
F 0.908 0.626 0.984
F 0.584 0.352 0.203
F 0.303 0.532 0.830
F 0.579 0.636 0.597
F 0.533 0.066 0.024
F 0.590 0.713 0.345
F 0.982 0.450 0.287
F 0.696 0.988 0.518
F 0.208 0.857 0.003
F 0.115 0.652 0.593
F 0.177 0.989 0.781
F 0.208 0.571 0.083
F 0.798 0.326 0.054
F 0.273 0.570 0.425
F 0.909 0.137 0.768
F 0.881 0.831 0.798
F 0.827 0.537 0.457
F 0.641 0.185 0.390
F 0.591 0.496 0.770
F 0.389 0.289 0.524
F 0.544 0.911 0.218
F 0.492 0.800 0.792
F 0.079 0.839 0.196
F 0.843 0.017 0.046
F 0.840 0.973 0.341
F 0.101 0.098 0.604
F 0.059 0.767 0.421
F 0.040 0.335 0.460
F 0.272 0.211 0.291
F 0.395 0.932 0.394
Y has 8 F at 2.16–2.49 Å; Si has 4 or 6 F at 1.54–1.73 Å; Se has 4 F at 1.66–1.99 Å.
Volume 15.65 Å³/atom. Energy +4.0 meV/atom.
By those neighbours, the Y polyhedra share edges with one another and form isolated groups; no two Si share an anion; no two Se share an anion. All the bonds between cations and anions together form sheets.

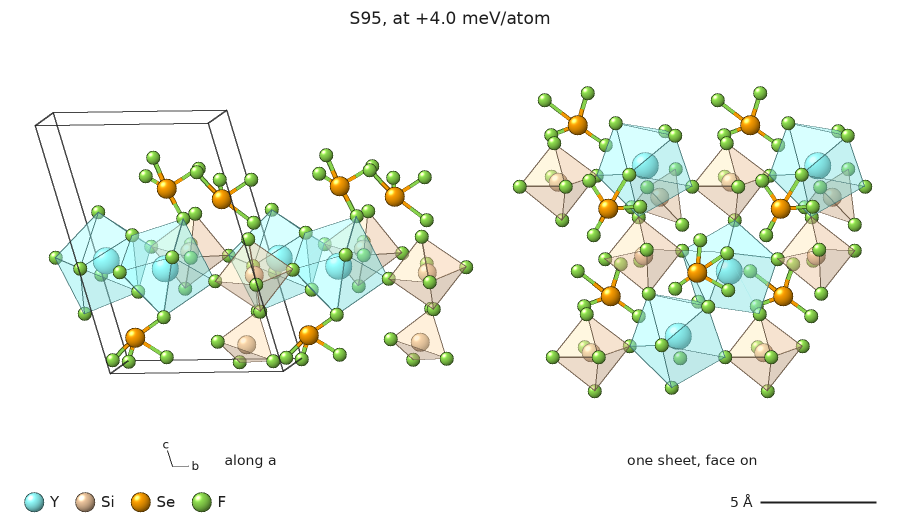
S95, at +4.0 meV/atom, seen along a (left) and as one sheet, face on (right), with its conventional cell outlined. Polyhedra are drawn round Y and Si.

S124, with 38 atoms in the cell that was calculated:
P1; a 7.514, b 7.535, c 11.031, α 88.2, β 78.2, γ 78.9
Y 0.969 0.151 0.407
Y 0.344 0.769 0.393
Si 0.851 0.678 0.433
Si 0.461 0.246 0.365
Si 0.107 0.321 0.053
Se 0.601 0.391 0.693
Se 0.704 0.910 0.127
Se 0.047 0.775 0.696
F 0.817 0.717 0.054
F 0.875 0.454 0.406
F 0.067 0.578 0.773
F 0.143 0.980 0.519
F 0.200 0.484 0.063
F 0.700 0.207 0.338
F 0.873 0.719 0.285
F 0.453 0.273 0.513
F 0.519 0.765 0.201
F 0.829 0.635 0.585
F 0.752 0.393 0.786
F 0.571 0.969 0.023
F 0.225 0.274 0.388
F 0.831 0.902 0.463
F 0.431 0.514 0.804
F 0.531 0.202 0.749
F 0.811 0.218 0.597
F 0.476 0.215 0.215
F 0.177 0.870 0.772
F 0.159 0.946 0.289
F 0.945 0.373 0.985
F 0.853 0.863 0.806
F 0.872 0.021 0.043
F 0.248 0.159 0.987
F 0.448 0.470 0.343
F 0.291 0.663 0.591
F 0.620 0.700 0.451
F 0.083 0.650 0.421
F 0.026 0.264 0.189
F 0.473 0.019 0.385
Y has 8 F at 2.15–2.50 Å; Si has 4 or 6 F at 1.54–1.73 Å; Se has 4 F at 1.67–2.00 Å.
Volume 15.78 Å³/atom. Energy +4.8 meV/atom.
By those neighbours, the Y polyhedra share edges with one another and form isolated groups; no two Si share an anion; no two Se share an anion. All the bonds between cations and anions together form sheets.

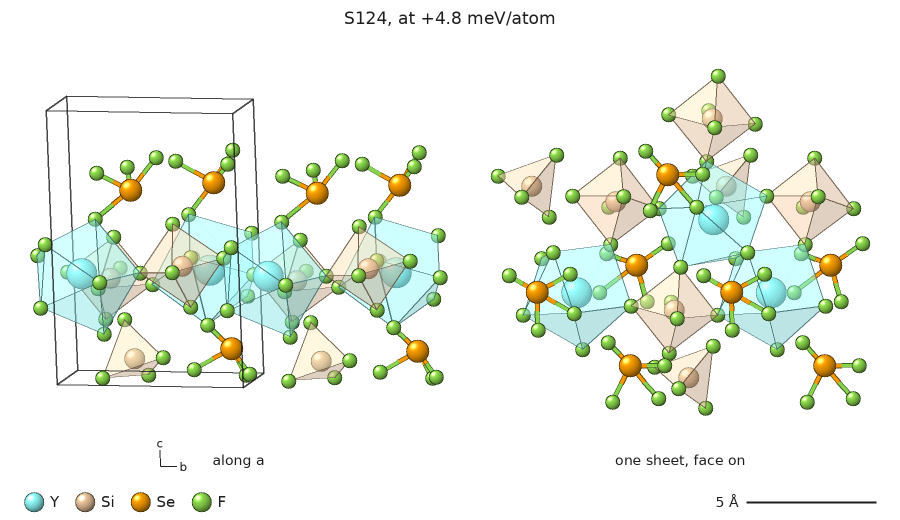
S124, at +4.8 meV/atom, seen along a (left) and as one sheet, face on (right), with its conventional cell outlined. Polyhedra are drawn round Y and Si.

S143, with 38 atoms in the cell that was calculated:
P1; a 7.504, b 7.550, c 11.486, α 108.5, β 101.1, γ 101.0
Y 0.020 0.099 0.580
Y 0.659 0.727 0.597
Si 0.115 0.606 0.549
Si 0.560 0.221 0.626
Si 0.108 0.478 0.930
Se 0.311 0.297 0.299
Se 0.473 0.015 0.866
Se 0.879 0.724 0.268
F 0.413 0.867 0.942
F 0.123 0.354 0.795
F 0.748 0.506 0.151
F 0.032 0.999 0.378
F 0.311 0.582 0.018
F 0.339 0.202 0.650
F 0.193 0.700 0.706
F 0.468 0.161 0.473
F 0.678 0.137 0.976
F 0.043 0.514 0.390
F 0.297 0.446 0.218
F 0.363 0.175 0.951
F 0.781 0.235 0.605
F 0.131 0.832 0.545
F 0.451 0.180 0.227
F 0.120 0.128 0.181
F 0.097 0.378 0.548
F 0.646 0.275 0.780
F 0.747 0.837 0.198
F 0.763 0.858 0.465
F 0.004 0.340 0.984
F 0.044 0.733 0.188
F 0.611 0.834 0.792
F 0.001 0.627 0.913
F 0.592 0.459 0.649
F 0.549 0.492 0.397
F 0.339 0.623 0.539
F 0.891 0.585 0.558
F 0.916 0.967 0.704
F 0.532 0.982 0.605
Y has 8 F at 2.16–2.47 Å; Si has 4 or 6 F at 1.54–1.72 Å; Se has 3 or 4 F at 1.66–1.95 Å (uncounted ones from 2.02).
Volume 15.34 Å³/atom. Energy +5.1 meV/atom.
By those neighbours, the Y polyhedra share edges with one another and form isolated groups; no two Si share an anion; no two Se share an anion. All the bonds between cations and anions together form isolated groups and sheets.

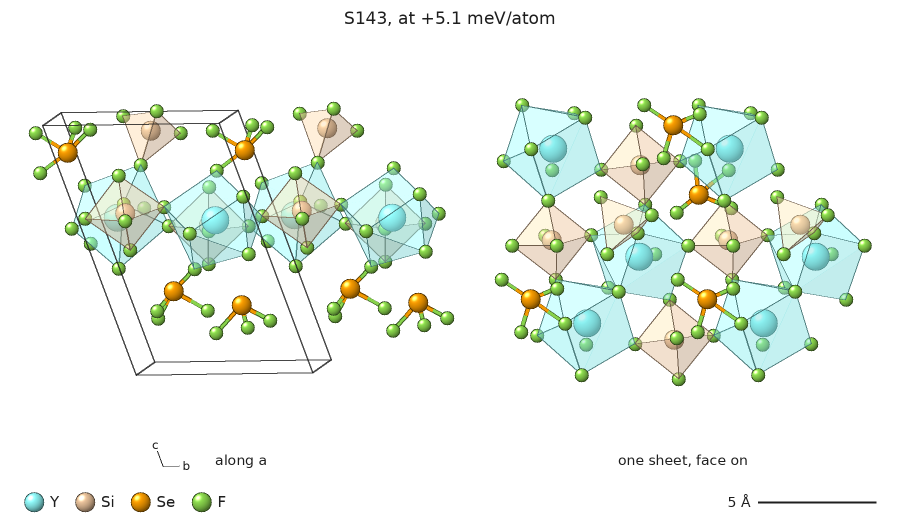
S143, at +5.1 meV/atom, seen along a (left) and as one sheet, face on (right), with its conventional cell outlined. Polyhedra are drawn round Y and Si.

S827, with 38 atoms in the cell that was calculated:
P1; a 5.257, b 5.694, c 19.965, α 98.0, β 93.7, γ 90.7
Y 0.475 0.493 0.099
Y 0.891 0.994 0.122
Si 0.465 0.650 0.817
Si 0.933 0.091 0.687
Si 0.416 0.519 0.558
Se 0.948 0.277 0.952
Se 0.403 0.211 0.274
Se 0.821 0.773 0.398
F 0.998 0.787 0.332
F 0.307 0.470 0.251
F 0.242 0.252 0.345
F 0.666 0.367 0.320
F 0.256 0.440 0.994
F 0.091 0.211 0.637
F 0.110 0.710 0.443
F 0.589 0.667 0.518
F 0.863 0.054 0.437
F 0.306 0.300 0.509
F 0.566 0.887 0.347
F 0.126 0.309 0.115
F 0.696 0.743 0.175
F 0.615 0.246 0.172
F 0.086 0.086 0.229
F 0.827 0.284 0.740
F 0.253 0.786 0.856
F 0.658 0.554 0.869
F 0.609 0.812 0.776
F 0.340 0.437 0.768
F 0.107 0.269 0.881
F 0.722 0.085 0.906
F 0.088 0.039 0.979
F 0.735 0.700 0.046
F 0.689 0.196 0.044
F 0.242 0.809 0.108
F 0.105 0.922 0.723
F 0.707 0.948 0.646
F 0.585 0.435 0.616
F 0.199 0.675 0.588
Y has 7 F at 2.15–2.31 Å; Si has 4 F at 1.55–1.56 Å; Se has 4 F at 1.67–1.94 Å.
Volume 15.54 Å³/atom. Energy +18.9 meV/atom.
By those neighbours, the Y polyhedra share corners and edges with one another and form sheets; no two Si share an anion; no two Se share an anion. All the bonds between cations and anions together form isolated groups and sheets.

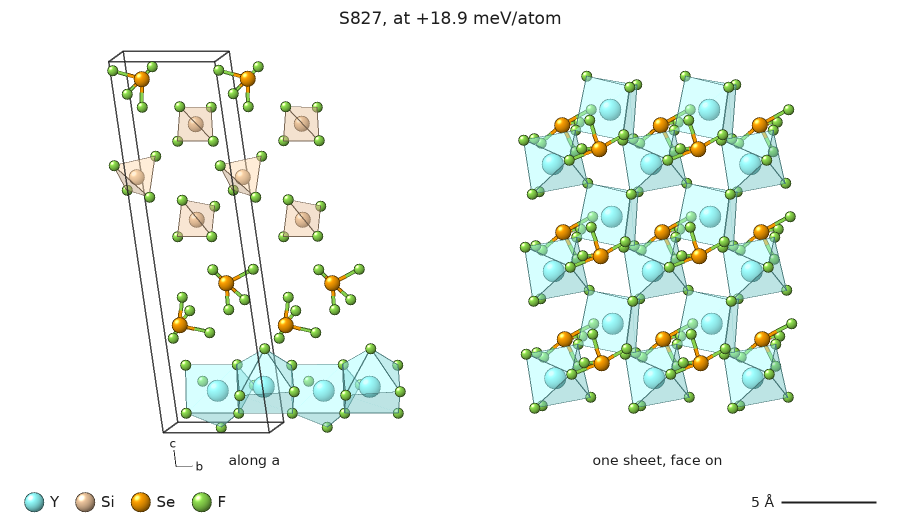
S827, at +18.9 meV/atom, seen along a (left) and as one sheet, face on (right), with its conventional cell outlined. Polyhedra are drawn round Y and Si.

S838, with 38 atoms in the cell that was calculated:
P1; a 5.278, b 5.706, c 19.333, α 85.3, β 86.8, γ 89.5
Y 0.458 0.594 0.895
Y 0.873 0.111 0.873
Si 0.488 0.184 0.188
Si 0.963 0.644 0.322
Si 0.455 0.118 0.450
Se 0.943 0.673 0.050
Se 0.385 0.002 0.721
Se 0.802 0.535 0.590
F 0.990 0.501 0.657
F 0.266 0.738 0.753
F 0.213 0.016 0.651
F 0.619 0.850 0.674
F 0.258 0.578 0.005
F 0.146 0.505 0.371
F 0.060 0.681 0.544
F 0.582 0.916 0.495
F 0.893 0.292 0.551
F 0.408 0.329 0.495
F 0.582 0.342 0.644
F 0.218 0.912 0.891
F 0.611 0.357 0.819
F 0.657 0.857 0.818
F 0.083 0.125 0.765
F 0.883 0.488 0.265
F 0.260 0.093 0.151
F 0.688 0.293 0.133
F 0.613 0.982 0.233
F 0.392 0.377 0.236
F 0.101 0.619 0.124
F 0.696 0.796 0.099
F 0.059 0.945 0.032
F 0.666 0.310 0.951
F 0.730 0.812 0.949
F 0.111 0.418 0.878
F 0.100 0.867 0.288
F 0.724 0.714 0.367
F 0.635 0.198 0.386
F 0.201 0.029 0.425
Y has 7 F at 2.15–2.31 Å; Si has 4 F at 1.55–1.56 Å; Se has 4 F at 1.67–1.94 Å.
Volume 15.25 Å³/atom. Energy +19.0 meV/atom.
By those neighbours, the Y polyhedra share corners and edges with one another and form sheets; no two Si share an anion; no two Se share an anion. All the bonds between cations and anions together form isolated groups and sheets.

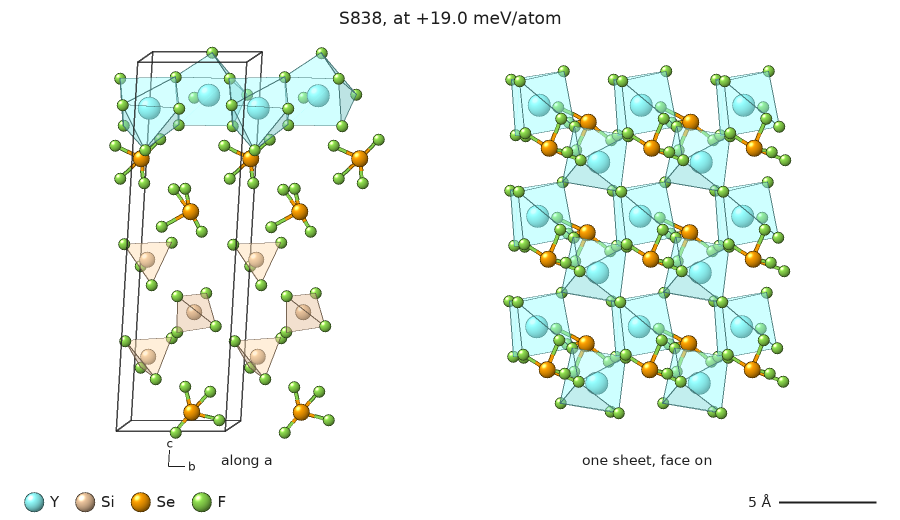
S838, at +19.0 meV/atom, seen along a (left) and as one sheet, face on (right), with its conventional cell outlined. Polyhedra are drawn round Y and Si.

S1063, with 38 atoms in the cell that was calculated:
P1; a 5.236, b 5.697, c 20.130, α 84.1, β 87.5, γ 89.6
Y 0.494 0.643 0.897
Y 0.909 0.163 0.874
Si 0.568 0.186 0.177
Si 0.849 0.666 0.334
Si 0.297 0.097 0.456
Se 0.975 0.686 0.046
Se 0.421 0.066 0.730
Se 0.873 0.562 0.621
F 0.128 0.672 0.568
F 0.299 0.798 0.758
F 0.253 0.083 0.661
F 0.666 0.928 0.687
F 0.295 0.607 0.001
F 0.352 0.269 0.392
F 0.677 0.715 0.570
F 0.433 0.858 0.447
F 0.889 0.315 0.583
F 0.404 0.203 0.517
F 0.578 0.435 0.664
F 0.261 0.969 0.893
F 0.640 0.410 0.823
F 0.693 0.909 0.822
F 0.105 0.189 0.769
F 0.965 0.522 0.278
F 0.333 0.031 0.168
F 0.676 0.296 0.107
F 0.783 0.038 0.212
F 0.487 0.389 0.220
F 0.125 0.595 0.117
F 0.725 0.794 0.095
F 0.099 0.959 0.038
F 0.710 0.356 0.950
F 0.770 0.861 0.948
F 0.142 0.477 0.878
F 0.011 0.891 0.338
F 0.852 0.512 0.403
F 0.569 0.737 0.318
F 0.005 0.059 0.468
Y has 7 F at 2.15–2.31 Å; Si has 4 F at 1.55–1.56 Å; Se has 4 F at 1.67–1.95 Å.
Volume 15.70 Å³/atom. Energy +23.7 meV/atom.
By those neighbours, the Y polyhedra share corners and edges with one another and form sheets; no two Si share an anion; no two Se share an anion. All the bonds between cations and anions together form isolated groups and sheets.

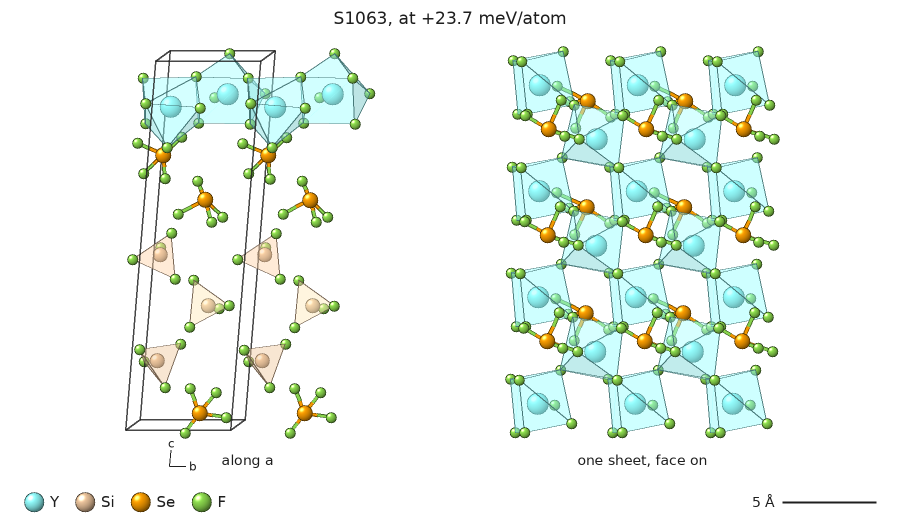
S1063, at +23.7 meV/atom, seen along a (left) and as one sheet, face on (right), with its conventional cell outlined. Polyhedra are drawn round Y and Si.

The lowest state's formation energy from the elements is -2.944 eV per atom. It lies at +22.1 meV/atom against the lowest mixture of the competing phases that were tried. At 0 K in this potential, Y2Si3Se3F30 is unstable against decomposition into SeF4, SiF4 and YSiF7. In this potential, at 100 K Y2Si3Se3F30 is unstable, and would split into SeF4, SiF4 and YSiF7; at 200 K it is unstable, and would split into SeF4, YSiF7 and SiF4 gas; at 300 K it is unstable, and would split into SeF4, YF3 and SiF4 gas; at 450, 600, 750 and 900 K it is unstable, and would split into YF3, SeF4 gas and SiF4 gas.
